# X-ray absorption at the K edges: TbNd2Zr3, polymorph F1

TbNd2Zr3 is treated as an alloy, with no charges.

At a K edge an X-ray lifts a 1s electron into the empty states that have p character at the same atom. The edge's place follows the atom's charge, and its shape the neighbours' arrangement, so it is a fingerprint of the site that needs no long-range order. An electron-loss spectrum at small angles has the same shape.

The hole pulls those states down, so it is put in. For each absorbing site a supercell is converged in r²SCAN at a cutoff of 450 eV, with the atoms held and one electron taken from that atom's 1s shell. With that density held, many more bands are found on a mesh at least as fine, and VASP sums the dipole transitions into the imaginary permittivity ε₂. It prints that multiplied by the factor CH_AMPLIFICATION, and the cross-section is σ = ωε₂V/c, with V the supercell's volume.

A transition's energy is the cost of making the hole, plus the empty level's own energy, which in a metal is counted from the Fermi level. That holds a constant of the absorber's PAW file, so only differences between crystals have meaning. The absorbing atom can have a fuller PAW file than the others, with its hole or without, so one supercell's energy and count of electrons can differ from one absorbing element to the next. The holes are made on sites that are picked to differ in the ground state's core levels and in neighbours, and each stands for the sites that are most like it in both. Quadrupole transitions, spin–orbit coupling, vibrations, multiplets and the hole's lifetime are left out.

Orderings of polymorph F1: F1-1, Pbcm, 24 atoms, standing for orderings with 99% of the polymorph's weight at 300 K; F1-204, P1, 48 atoms, standing for orderings with 1% of the polymorph's weight at 300 K. Taken as metals: TbNd2Zr3, Zr, Nd, Tb. The 4f shell of Nd and Tb is frozen in the core, without spin.

For reference, Zr, Nd and Tb are relaxed in the same way and put through the same calculation. They made up the lowest mixture of competing phases at 0 K in the learned potential of the structure search. DFT may favour another mixture, so a sample that split could hold other phases, with other spectra.

## TbNd2Zr3, polymorph F1, ordering F1-1

Within 0.02 Å its space group is Pbcm, and its cell of 24 atoms has these vectors in Å, which fix x, y and z: a₁ = (0.0000, 0.0000, -5.1946); a₂ = (0.0000, -5.5035, 0.0000); a₃ = (-24.1444, 0.0000, 0.0000). Each atom's number in VASP's tables for this cell (a supercell has its own), its site and its fractional coordinates are:

```
  1 Zr1   0.25000 0.57769 0.53337
  2 Zr1   0.75000 0.42231 0.46663
  3 Zr2   0.25000 0.07629 0.33637
  4 Zr3   0.25000 0.08091 0.60086
  5 Zr2   0.75000 0.92371 0.66363
  6 Zr3   0.75000 0.91909 0.39914
  7 Zr1   0.75000 0.92231 0.53337
  8 Zr1   0.25000 0.07769 0.46663
  9 Zr2   0.75000 0.42371 0.33637
 10 Zr3   0.75000 0.41909 0.60086
 11 Zr2   0.25000 0.57629 0.66363
 12 Zr3   0.25000 0.58091 0.39914
 13 Nd1   0.75000 0.00189 0.05241
 14 Nd2   0.75000 0.49813 0.15281
 15 Nd1   0.75000 0.50189 0.94759
 16 Nd2   0.25000 0.50187 0.84719
 17 Nd1   0.25000 0.49811 0.05241
 18 Nd2   0.25000 0.00187 0.15281
 19 Nd1   0.25000 0.99811 0.94759
 20 Nd2   0.75000 0.99813 0.84719
 21 Tb1   0.75000 0.97364 0.25644
 22 Tb1   0.75000 0.47364 0.74356
 23 Tb1   0.25000 0.52636 0.25644
 24 Tb1   0.25000 0.02636 0.74356
```

| Site | Atoms in the cell | Neighbours (within 1.2 times either atom's nearest, as they are or scaled by covalent radii, with no atom but hydrogen between; a cation among anions lists only those) |
| --- | --- | --- |
| Zr1 | 4 | 12 Zr at 3.14–3.24 Å |
| Zr2 | 4 | 7 Zr at 3.12–3.23 Å; 4 Tb at 3.14–3.59 Å |
| Zr3 | 4 | 11 Zr at 3.12–3.24 Å; 1 Tb at 3.46 Å |
| Nd1 | 4 | 12 Nd at 3.55–3.80 Å |
| Nd2 | 4 | 8 Nd at 3.55–3.80 Å; 4 Tb at 3.61–3.82 Å |
| Tb1 | 4 | 5 Zr at 3.14–3.59 Å; 2 Tb at 3.58 Å; 4 Nd at 3.61–3.82 Å |

Its holes are made in a supercell of 96 atoms, in which a hole's images lie at least 11.0 Å away. It has no gap, so the electron stays in the cell, at the Fermi level.

A hole in Zr2's 1s shell, on a 3×3×2 mesh. The settings with the hole are below, and then the last cycles without it and with it.

```
ENCUT = 450
LREAL = Auto
NBANDS = 580
ISMEAR = 0
SIGMA = 0.1
METAGGA = R2SCAN
ICORELEVEL = 2
CLNT = 1
CLN = 1
CLL = 0
CLZ = 1
NELECT = 1073.0

       N       E                     dE             d eps       ncg     rms          rms(c)
DAV:  46    -0.253206891765E+04    0.46543E-03   -0.11115E-03 15750   0.561E-02    0.163E-01
DAV:  47    -0.253206882840E+04    0.89250E-04   -0.47826E-04  9780   0.343E-02
   1 F= -.25320688E+04 E0= -.25318046E+04  d E =-.528526E+00
the core state eigenenergies are
   1-  1s -17901.7401  2s  -2490.0695  2p  -2224.5003  3s   -407.7073  3p   -319.9045
       3d   -175.4722

       N       E                     dE             d eps       ncg     rms          rms(c)
DAV:  14    -0.231279425996E+04   -0.25947E-03   -0.24984E-04 10395   0.219E-02    0.186E-02
DAV:  15    -0.231279430554E+04   -0.45583E-04   -0.29813E-05  7305   0.996E-03
   1 F= -.23127943E+04 E0= -.23125378E+04  d E =-.513052E+00
```

The transitions use 2100 bands on a 4×4×2 mesh, and are amplified 1e+07 times. These are VASP's rows round the strongest, with the energy in eV on its own scale and ε₂ along xx, yy and zz, cut of the off-diagonal columns, which aren't used:

```
  17839.992160158054      0.073209168901      0.066138302898      0.061367364557
  17840.017127434054      0.064254077260      0.063579625149      0.066343967294
  17840.042094710057      0.049581243262      0.063640215797      0.067884284880
  17840.067061986061      0.044387823840      0.066764141600      0.073316059476
  17840.092029262065      0.056999995681      0.077399911916      0.086902403369
  17840.116996538069      0.078451858323      0.091076184495      0.098810798755
  17840.141963814069      0.090647013698      0.093295837930      0.100203560999
  17840.166931090072      0.087137595082      0.081524555744      0.094210104775
  17840.191898366076      0.077258201260      0.068300956654      0.088593249478
  17840.216865642080      0.070815070435      0.061998926458      0.087681431321
  17840.241832918084      0.069960153230      0.059521491913      0.090245023346
  17840.266800194084      0.072172717986      0.058106757803      0.093881982345
  17840.291767470088      0.072945041172      0.061284464959      0.098192907344
```

In the strongest row the mean of xx, yy and zz is 0.0947, so before any further broadening σ = 17840.1 eV × (0.0947/1e+07) × 2761 Å³/(ħc = 1973.3 eV Å) = 0.0236 Mb, as 1 Å² is 100 Mb. The table's scale differs from the bands' by a constant, and on theirs that row is at 21.22 eV.

With the PAW file's arbitrary constant, the hole changes the energy by (-2312.538) − (-2531.805) = 219.267 eV, and the lowest empty level is at 5.608 eV, with the Fermi level at 5.601. So on the scale with that constant, which isn't the photon's energy, the transitions begin at 219.273 eV. This site stands for Zr2.

A hole in Zr3's 1s shell, on a 3×3×2 mesh. The settings with the hole are below, and then the last cycles without it and with it.

```
ENCUT = 450
LREAL = Auto
NBANDS = 580
ISMEAR = 0
SIGMA = 0.1
METAGGA = R2SCAN
ICORELEVEL = 2
CLNT = 1
CLN = 1
CLL = 0
CLZ = 1
NELECT = 1073.0

       N       E                     dE             d eps       ncg     rms          rms(c)
DAV:  28    -0.253206650260E+04    0.39394E-03   -0.73968E-04 11220   0.372E-02    0.133E-01
DAV:  29    -0.253206645358E+04    0.49021E-04   -0.34087E-04 10005   0.270E-02
   1 F= -.25320665E+04 E0= -.25318021E+04  d E =-.528734E+00
the core state eigenenergies are
   1-  1s -17901.7101  2s  -2490.0618  2p  -2224.4908  3s   -407.7060  3p   -319.9035
       3d   -175.4723

       N       E                     dE             d eps       ncg     rms          rms(c)
DAV:  14    -0.231273846535E+04   -0.26196E-03   -0.29141E-04  8400   0.218E-02    0.200E-02
DAV:  15    -0.231273851347E+04   -0.48125E-04   -0.77701E-05  7290   0.125E-02
   1 F= -.23127385E+04 E0= -.23124811E+04  d E =-.514799E+00
```

The transitions use 2100 bands on a 4×4×2 mesh, and are amplified 1e+07 times. These are VASP's rows round the strongest, with the energy in eV on its own scale and ε₂ along xx, yy and zz, cut of the off-diagonal columns, which aren't used:

```
  17838.624581672291      0.104122809409      0.066908368003      0.067727362252
  17838.649551102433      0.101632108603      0.059811447765      0.061749531584
  17838.674520532571      0.100635754846      0.062908840573      0.062642443012
  17838.699489962713      0.101963854870      0.074146925013      0.068105036083
  17838.724459392855      0.113487703667      0.089193328132      0.077443561537
  17838.749428822994      0.127675611078      0.101761421163      0.088595361702
  17838.774398253136      0.128814597945      0.104073720134      0.097110669512
  17838.799367683278      0.114599798744      0.093195883627      0.096713587310
  17838.824337113416      0.097137038455      0.077469859474      0.087448634147
  17838.849306543558      0.092379538394      0.069031824640      0.079161597869
  17838.874275973700      0.106361259659      0.070420667556      0.076856957712
  17838.899245403838      0.124021677738      0.073890925425      0.075270919883
  17838.924214833980      0.124586693023      0.073478365307      0.070678987541
```

In the strongest row the mean of xx, yy and zz is 0.11, so before any further broadening σ = 17838.8 eV × (0.11/1e+07) × 2761 Å³/(ħc = 1973.3 eV Å) = 0.0275 Mb, as 1 Å² is 100 Mb. The table's scale differs from the bands' by a constant, and on theirs that row is at 19.85 eV.

With the PAW file's arbitrary constant, the hole changes the energy by (-2312.481) − (-2531.802) = 219.321 eV, and the lowest empty level is at 5.609 eV, with the Fermi level at 5.603. So on the scale with that constant, which isn't the photon's energy, the transitions begin at 219.327 eV. This site stands for Zr1, Zr3.

## TbNd2Zr3, polymorph F1, ordering F1-204

Within 0.02 Å its space group is P1, and its cell of 48 atoms has these vectors in Å, which fix x, y and z: a₁ = (7.5711, 0.0000, 0.0000); a₂ = (0.4383, 7.5609, 0.0000); a₃ = (0.0306, 0.0327, 24.1339). Each atom's number in VASP's tables for this cell (a supercell has its own), its site and its fractional coordinates are:

```
  1 Zr1   0.33543 0.83558 0.85062
  2 Zr2   0.58410 0.08389 0.78735
  3 Zr3   0.66460 0.66481 0.52310
  4 Zr4   0.33559 0.83574 0.58482
  5 Zr5   0.91343 0.91349 0.72078
  6 Zr6   0.58725 0.08706 0.65292
  7 Zr7   0.91267 0.91137 0.85132
  8 Zr8   0.66435 0.66433 0.78802
  9 Zr9   0.58777 0.08884 0.52259
 10 Zr10  0.91600 0.91647 0.58652
 11 Zr11  0.33668 0.83659 0.71982
 12 Zr12  0.66343 0.66366 0.65356
 13 Zr13  0.83524 0.33506 0.84986
 14 Zr14  0.08403 0.58392 0.78750
 15 Zr15  0.16502 0.16431 0.52270
 16 Zr16  0.83610 0.33564 0.58501
 17 Zr17  0.41338 0.41332 0.72075
 18 Zr18  0.08702 0.58750 0.65272
 19 Zr19  0.41161 0.41226 0.85123
 20 Zr20  0.16461 0.16432 0.78799
 21 Zr21  0.08823 0.58848 0.52252
 22 Zr22  0.41612 0.41614 0.58674
 23 Zr23  0.83720 0.33688 0.71960
 24 Zr24  0.16402 0.16343 0.65349
 25 Nd1   0.61127 0.11081 0.93439
 26 Nd2   0.37787 0.87928 0.23930
 27 Nd3   0.36505 0.86531 0.03024
 28 Nd4   0.62182 0.62702 0.13220
 29 Nd5   0.88841 0.88806 0.43979
 30 Nd6   0.63140 0.13099 0.33575
 31 Nd7   0.87658 0.87909 0.23592
 32 Nd8   0.61989 0.12003 0.12993
 33 Nd9   0.62606 0.62442 0.33528
 34 Nd10  0.87353 0.37259 0.23376
 35 Nd11  0.88233 0.38142 0.03675
 36 Nd12  0.12654 0.12071 0.13167
 37 Nd13  0.38894 0.39039 0.43941
 38 Nd14  0.12189 0.62303 0.33461
 39 Nd15  0.37305 0.37049 0.23593
 40 Nd16  0.13352 0.63365 0.13486
 41 Tb1   0.63844 0.63493 0.93136
 42 Tb2   0.88108 0.86914 0.03343
 43 Tb3   0.36535 0.86572 0.43983
 44 Tb4   0.10751 0.60743 0.92997
 45 Tb5   0.13539 0.13867 0.93139
 46 Tb6   0.36913 0.38076 0.03341
 47 Tb7   0.86399 0.36346 0.44110
 48 Tb8   0.12387 0.12637 0.33694
```

| Site | Atoms in the cell | Neighbours (within 1.2 times either atom's nearest, as they are or scaled by covalent radii, with no atom but hydrogen between; a cation among anions lists only those) |
| --- | --- | --- |
| Zr1 | 1 | 7 Zr at 3.13–3.22 Å; 3 Tb at 3.16–3.31 Å; 1 Nd at 3.65 Å |
| Zr2 | 1 | 11 Zr at 3.13–3.24 Å; 1 Nd at 3.56 Å |
| Zr3 | 1 | 7 Zr at 3.12–3.23 Å; 1 Nd at 3.18 Å; 2 Tb at 3.32–3.33 Å; 1 Nd at 3.64 Å |
| Zr4 | 1 | 11 Zr at 3.11–3.26 Å; 1 Tb at 3.51 Å |
| Zr5 | 1 | 12 Zr at 3.15–3.24 Å |
| Zr6 | 1 | 12 Zr at 3.15–3.24 Å |
| Zr7 | 1 | 7 Zr at 3.13–3.23 Å; 3 Tb at 3.15–3.59 Å; 1 Nd at 3.33 Å |
| Zr8 | 1 | 11 Zr at 3.12–3.25 Å; 1 Tb at 3.47 Å |
| Zr9 | 1 | 7 Zr at 3.12–3.23 Å; 1 Tb at 3.17 Å; 2 Nd at 3.33 Å; 1 Tb at 3.61 Å |
| Zr10 | 1 | 11 Zr at 3.14–3.24 Å; 1 Nd at 3.56 Å |
| Zr11 | 1 | 12 Zr at 3.16–3.26 Å |
| Zr12 | 1 | 12 Zr at 3.15–3.25 Å |
| Zr13 | 1 | 7 Zr at 3.12–3.23 Å; 1 Nd at 3.20 Å; 3 Tb at 3.30–3.57 Å |
| Zr14 | 1 | 11 Zr at 3.12–3.25 Å; 1 Tb at 3.45 Å |
| Zr15 | 1 | 7 Zr at 3.12–3.23 Å; 1 Nd at 3.19 Å; 2 Tb at 3.31–3.32 Å; 1 Nd at 3.65 Å |
| Zr16 | 1 | 11 Zr at 3.12–3.25 Å; 1 Tb at 3.49 Å |
| Zr17 | 1 | 12 Zr at 3.15–3.23 Å |
| Zr18 | 1 | 12 Zr at 3.14–3.25 Å |
| Zr19 | 1 | 7 Zr at 3.13–3.23 Å; 3 Tb at 3.14–3.59 Å; 1 Nd at 3.33 Å |
| Zr20 | 1 | 11 Zr at 3.12–3.25 Å; 1 Tb at 3.47 Å |
| Zr21 | 1 | 7 Zr at 3.11–3.23 Å; 1 Tb at 3.16 Å; 2 Nd at 3.32–3.33 Å; 1 Tb at 3.64 Å |
| Zr22 | 1 | 11 Zr at 3.14–3.23 Å; 1 Nd at 3.57 Å |
| Zr23 | 1 | 12 Zr at 3.14–3.25 Å |
| Zr24 | 1 | 12 Zr at 3.16–3.25 Å |
| Nd1 | 1 | 5 Zr at 3.20–3.65 Å; 2 Nd at 3.56–3.88 Å; 4 Tb at 3.58–3.60 Å; 2 Tb at 3.99 Å |
| Nd2 | 1 | 11 Nd at 3.49–3.86 Å; 1 Tb at 3.51 Å |
| Nd3 | 1 | 7 Tb at 3.55–3.91 Å; 5 Nd at 3.55–3.70 Å |
| Nd4 | 1 | 10 Nd at 3.50–3.88 Å; 2 Tb at 3.64 Å |
| Nd5 | 1 | 5 Zr at 3.18–3.65 Å; 3 Tb at 3.59–3.61 Å; 3 Nd at 3.61–3.84 Å; 2 Tb at 3.97–3.99 Å |
| Nd6 | 1 | 8 Nd at 3.53–3.84 Å; 4 Tb at 3.61–3.85 Å |
| Nd7 | 1 | 11 Nd at 3.53–3.84 Å; 1 Tb at 3.66 Å |
| Nd8 | 1 | 2 Tb at 3.53 Å; 10 Nd at 3.64–3.84 Å |
| Nd9 | 1 | 10 Nd at 3.49–3.84 Å; 2 Tb at 3.63–3.64 Å |
| Nd10 | 1 | 11 Nd at 3.57–3.84 Å; 1 Tb at 3.59 Å |
| Nd11 | 1 | 5 Nd at 3.48–3.88 Å; 7 Tb at 3.58–3.89 Å |
| Nd12 | 1 | 10 Nd at 3.48–3.89 Å; 2 Tb at 3.62–3.64 Å |
| Nd13 | 1 | 5 Zr at 3.19–3.64 Å; 5 Tb at 3.59–3.99 Å; 3 Nd at 3.61–3.63 Å |
| Nd14 | 1 | 8 Nd at 3.53–3.82 Å; 4 Tb at 3.69–3.83 Å |
| Nd15 | 1 | 11 Nd at 3.54–3.86 Å; 1 Tb at 3.65 Å |
| Nd16 | 1 | 2 Tb at 3.53 Å; 10 Nd at 3.57–3.89 Å |
| Tb1 | 1 | 5 Zr at 3.14–3.59 Å; 3 Tb at 3.55–3.79 Å; 3 Nd at 3.55–3.63 Å; 1 Nd at 3.99 Å |
| Tb2 | 1 | 9 Nd at 3.53–3.91 Å; 3 Tb at 3.57–3.79 Å |
| Tb3 | 1 | 5 Zr at 3.17–3.64 Å; 7 Nd at 3.59–3.99 Å; 1 Tb at 3.60 Å |
| Tb4 | 1 | 5 Zr at 3.16–3.57 Å; 4 Tb at 3.54–3.57 Å; 2 Nd at 3.58–3.73 Å |
| Tb5 | 1 | 5 Zr at 3.15–3.59 Å; 3 Tb at 3.54–3.79 Å; 3 Nd at 3.55–3.62 Å; 1 Nd at 3.99 Å |
| Tb6 | 1 | 9 Nd at 3.53–3.91 Å; 3 Tb at 3.57–3.79 Å |
| Tb7 | 1 | 5 Zr at 3.16–3.61 Å; 7 Nd at 3.59–3.99 Å; 1 Tb at 3.61 Å |
| Tb8 | 1 | 10 Nd at 3.51–3.84 Å; 2 Tb at 3.60 Å |

Its holes are made in a supercell of 96 atoms, in which a hole's images lie at least 10.4 Å away. It has no gap, so the electron stays in the cell, at the Fermi level.

A hole in Zr9's 1s shell, on a 3×3×2 mesh. The settings with the hole are below, and then the last cycles without it and with it.

```
ENCUT = 450
LREAL = Auto
NBANDS = 580
ISMEAR = 0
SIGMA = 0.1
METAGGA = R2SCAN
ICORELEVEL = 2
CLNT = 1
CLN = 1
CLL = 0
CLZ = 1
NELECT = 1073.0

       N       E                     dE             d eps       ncg     rms          rms(c)
DAV:  25    -0.253133618828E+04    0.66345E-04   -0.10629E-03 12135   0.411E-02    0.432E-02
DAV:  26    -0.253133624055E+04   -0.52272E-04   -0.41168E-04  9285   0.284E-02
   1 F= -.25313362E+04 E0= -.25310736E+04  d E =-.525280E+00
the core state eigenenergies are
   1-  1s -17901.7962  2s  -2490.1241  2p  -2224.5550  3s   -407.7599  3p   -319.9571
       3d   -175.5248

       N       E                     dE             d eps       ncg     rms          rms(c)
DAV:  14    -0.231201629470E+04   -0.26749E-03   -0.20408E-04  9015   0.217E-02    0.174E-02
DAV:  15    -0.231201635894E+04   -0.64234E-04   -0.44209E-05  7335   0.113E-02
   1 F= -.23120164E+04 E0= -.23117576E+04  d E =-.517607E+00
```

The transitions use 2100 bands on a 4×4×2 mesh, and are amplified 1e+07 times. These are VASP's rows round the strongest, with the energy in eV on its own scale and ε₂ along xx, yy and zz, cut of the off-diagonal columns, which aren't used:

```
  17839.962875321304      0.066373560669      0.074761016983      0.067105849065
  17839.987842537514      0.060876156654      0.075847810766      0.057747265021
  17840.012809753727      0.064634340630      0.074008876066      0.050357214815
  17840.037776969941      0.077875649040      0.075113653336      0.048413900950
  17840.062744186154      0.089191880944      0.081596556942      0.052702861823
  17840.087711402368      0.092266057137      0.090136253603      0.060266036892
  17840.112678618578      0.092782446193      0.095908123049      0.065494292056
  17840.137645834791      0.092846874934      0.095303841432      0.064811022053
  17840.162613051005      0.088114700307      0.087725321836      0.061325500892
  17840.187580267218      0.079649296202      0.076522440117      0.059139025251
  17840.212547483432      0.074213857283      0.068629771946      0.057250394979
  17840.237514699646      0.073598265451      0.067952049462      0.055293279015
  17840.262481915855      0.074659030855      0.071809597803      0.056538675478
```

In the strongest row the mean of xx, yy and zz is 0.0847, so before any further broadening σ = 17840.1 eV × (0.0847/1e+07) × 2763 Å³/(ħc = 1973.3 eV Å) = 0.0212 Mb, as 1 Å² is 100 Mb. The table's scale differs from the bands' by a constant, and on theirs that row is at 21.19 eV.

With the PAW file's arbitrary constant, the hole changes the energy by (-2311.758) − (-2531.074) = 219.316 eV, and the lowest empty level is at 5.606 eV, with the Fermi level at 5.607. So on the scale with that constant, which isn't the photon's energy, the transitions begin at 219.315 eV. This site stands for Zr1, Zr3, Zr7, Zr9, Zr13, Zr15, Zr19, Zr21.

A hole in Zr11's 1s shell, on a 3×3×2 mesh. The settings with the hole are below, and then the last cycles without it and with it.

```
ENCUT = 450
LREAL = Auto
NBANDS = 580
ISMEAR = 0
SIGMA = 0.1
METAGGA = R2SCAN
ICORELEVEL = 2
CLNT = 1
CLN = 1
CLL = 0
CLZ = 1
NELECT = 1073.0

       N       E                     dE             d eps       ncg     rms          rms(c)
DAV:  25    -0.253133384089E+04    0.10336E-03   -0.10242E-03 13665   0.452E-02    0.159E-01
DAV:  26    -0.253133377521E+04    0.65679E-04   -0.34713E-04  9585   0.324E-02
   1 F= -.25313338E+04 E0= -.25310712E+04  d E =-.525136E+00
the core state eigenenergies are
   1-  1s -17901.8017  2s  -2490.1531  2p  -2224.5823  3s   -407.7941  3p   -319.9916
       3d   -175.5606

       N       E                     dE             d eps       ncg     rms          rms(c)
DAV:  14    -0.231190892079E+04   -0.26115E-03   -0.18679E-04  8295   0.195E-02    0.202E-02
DAV:  15    -0.231190896490E+04   -0.44102E-04   -0.48819E-05  7290   0.112E-02
   1 F= -.23119090E+04 E0= -.23116463E+04  d E =-.525286E+00
```

The transitions use 2100 bands on a 4×4×2 mesh, and are amplified 1e+07 times. These are VASP's rows round the strongest, with the energy in eV on its own scale and ε₂ along xx, yy and zz, cut of the off-diagonal columns, which aren't used:

```
  17839.955043324819      0.093373881291      0.102506246367      0.125979927233
  17839.980012853037      0.081643861347      0.096117419619      0.127442089203
  17840.004982381259      0.074884500881      0.090079833906      0.117033349462
  17840.029951909481      0.082745171606      0.093543936742      0.106301286410
  17840.054921437699      0.102110328295      0.106261560646      0.102597228982
  17840.079890965921      0.120260347821      0.118110088077      0.101017920503
  17840.104860494139      0.128621705205      0.121934104529      0.097375588204
  17840.129830022361      0.125993542293      0.118507697005      0.093568731824
  17840.154799550583      0.116989997349      0.113935845743      0.091530116088
  17840.179769078801      0.108800077176      0.112768925002      0.090100676531
  17840.204738607023      0.101853638184      0.111341475946      0.087514604885
  17840.229708135244      0.091785698170      0.103487783872      0.087020441974
  17840.254677663463      0.081918710436      0.092033428778      0.093182609485
```

In the strongest row the mean of xx, yy and zz is 0.116, so before any further broadening σ = 17840.1 eV × (0.116/1e+07) × 2763 Å³/(ħc = 1973.3 eV Å) = 0.029 Mb, as 1 Å² is 100 Mb. The table's scale differs from the bands' by a constant, and on theirs that row is at 21.18 eV.

With the PAW file's arbitrary constant, the hole changes the energy by (-2311.646) − (-2531.071) = 219.425 eV, and the lowest empty level is at 5.610 eV, with the Fermi level at 5.611. So on the scale with that constant, which isn't the photon's energy, the transitions begin at 219.424 eV. This site stands for Zr2, Zr4, Zr5, Zr6, Zr8, Zr10, Zr11, Zr12, Zr14, Zr16, Zr17, Zr18, Zr20, Zr22, Zr23, Zr24.

## Zr, a competing phase

Within 0.02 Å its space group is P63/mmc, and its cell of 2 atoms has these vectors in Å, which fix x, y and z: a₁ = (3.2416, 0.0000, 0.0000); a₂ = (-1.6208, 2.8073, 0.0000); a₃ = (0.0000, 0.0000, 5.1327). Each atom's number in VASP's tables for this cell (a supercell has its own), its site and its fractional coordinates are:

```
  1 Zr1   0.33333 0.66667 0.25000
  2 Zr1   0.66667 0.33333 0.75000
```

| Site | Atoms in the cell | Neighbours (within 1.2 times either atom's nearest, as they are or scaled by covalent radii, with no atom but hydrogen between; a cation among anions lists only those) |
| --- | --- | --- |
| Zr1 | 2 | 12 Zr at 3.18–3.24 Å |

Its holes are made in a supercell of 32 atoms, in which a hole's images lie at least 10.0 Å away. It has no gap, so the electron stays in the cell, at the Fermi level.

A hole in Zr1's 1s shell, on a 4×4×4 mesh. The settings with the hole are below, and then the last cycles without it and with it.

```
ENCUT = 450
LREAL = Auto
NBANDS = 207
ISMEAR = 0
SIGMA = 0.1
METAGGA = R2SCAN
ICORELEVEL = 2
CLNT = 1
CLN = 1
CLL = 0
CLZ = 1
NELECT = 385.0

       N       E                     dE             d eps       ncg     rms          rms(c)
DAV:   8    -0.729873395052E+03   -0.71846E-04   -0.67323E-04  9693   0.654E-02    0.201E-02
DAV:   9    -0.729873399597E+03   -0.45453E-05   -0.10598E-04  5319   0.258E-02
   1 F= -.72987340E+03 E0= -.72981343E+03  d E =-.119941E+00
the core state eigenenergies are
   1-  1s -17898.4989  2s  -2486.8522  2p  -2221.2813  3s   -404.4920  3p   -316.6894
       3d   -172.2586

       N       E                     dE             d eps       ncg     rms          rms(c)
DAV:  15    -0.510375732658E+03   -0.39162E-04   -0.90233E-05  4815   0.113E-02    0.119E-02
DAV:  16    -0.510375734568E+03   -0.19100E-05   -0.51074E-05  4743   0.107E-02
   1 F= -.51037573E+03 E0= -.51030223E+03  d E =-.147002E+00
```

The transitions use 660 bands on a 5×5×5 mesh, and are amplified 1e+07 times. These are VASP's rows round the strongest, with the energy in eV on its own scale and ε₂ along xx, yy and zz, cut of the off-diagonal columns, which aren't used:

```
  17843.161326856978      0.239431612819      0.285574141588      0.486397586135
  17843.186325902887      0.260673492485      0.330283188347      0.422826647440
  17843.211324948796      0.274339012866      0.316442950015      0.345817883739
  17843.236323994701      0.287091708469      0.287434127533      0.318354159552
  17843.261323040610      0.322422263772      0.290672115866      0.357965125469
  17843.286322086515      0.371874794953      0.318713725294      0.418642156158
  17843.311321132423      0.395533372574      0.335605411301      0.449563189696
  17843.336320178329      0.362906295900      0.324434262563      0.454732297520
  17843.361319224237      0.289688123431      0.303774651021      0.468155823858
  17843.386318270143      0.228014898127      0.299555791402      0.508426732041
  17843.411317316051      0.210159160969      0.306530175238      0.553526965562
  17843.436316361960      0.228515353573      0.308584946570      0.564899339594
  17843.461315407865      0.265693542142      0.314039267998      0.546823684202
```

In the strongest row the mean of xx, yy and zz is 0.394, so before any further broadening σ = 17843.3 eV × (0.394/1e+07) × 747 Å³/(ħc = 1973.3 eV Å) = 0.0266 Mb, as 1 Å² is 100 Mb. The table's scale differs from the bands' by a constant, and on theirs that row is at 24.39 eV.

With the PAW file's arbitrary constant, the hole changes the energy by (-510.302) − (-729.813) = 219.511 eV, and the lowest empty level is at 8.990 eV, with the Fermi level at 8.987. So on the scale with that constant, which isn't the photon's energy, the transitions begin at 219.514 eV. This site stands for Zr1.

## Nd, a competing phase

Within 0.02 Å its space group is P63/mmc, and its cell of 4 atoms has these vectors in Å, which fix x, y and z: a₁ = (3.6757, 0.0000, 0.0000); a₂ = (-1.8379, 3.1833, 0.0000); a₃ = (0.0000, 0.0000, 11.8826). Each atom's number in VASP's tables for this cell (a supercell has its own), its site and its fractional coordinates are:

```
  1 Nd1   0.00000 0.00000 0.00000
  2 Nd1   0.00000 0.00000 0.50000
  3 Nd2   0.33333 0.66667 0.25000
  4 Nd2   0.66667 0.33333 0.75000
```

| Site | Atoms in the cell | Neighbours (within 1.2 times either atom's nearest, as they are or scaled by covalent radii, with no atom but hydrogen between; a cation among anions lists only those) |
| --- | --- | --- |
| Nd1 | 2 | 12 Nd at 3.65–3.68 Å |
| Nd2 | 2 | 12 Nd at 3.65–3.68 Å |

Its holes are made in a supercell of 36 atoms, in which a hole's images lie at least 11.0 Å away. It has no gap, so the electron stays in the cell, at the Fermi level.

## Tb, a competing phase

Within 0.02 Å its space group is P63/mmc, and its cell of 2 atoms has these vectors in Å, which fix x, y and z: a₁ = (3.6567, 0.0000, 0.0000); a₂ = (-1.8283, 3.1668, 0.0000); a₃ = (0.0000, 0.0000, 5.6073). Each atom's number in VASP's tables for this cell (a supercell has its own), its site and its fractional coordinates are:

```
  1 Tb1   0.33333 0.66667 0.75000
  2 Tb1   0.66667 0.33333 0.25000
```

| Site | Atoms in the cell | Neighbours (within 1.2 times either atom's nearest, as they are or scaled by covalent radii, with no atom but hydrogen between; a cation among anions lists only those) |
| --- | --- | --- |
| Tb1 | 2 | 12 Tb at 3.51–3.66 Å |

Its holes are made in a supercell of 32 atoms, in which a hole's images lie at least 11.2 Å away. It has no gap, so the electron stays in the cell, at the Fermi level.

## The spectra

Each is the mean over directions and sites, broadened by a Gaussian of 0.7 eV and a Lorentzian of 0.4 eV. Energies are counted from where the reference's curve first reaches half its greatest height. Two crystals' maxima need not be the same features. So the reference's whole curve is moved, in steps of 0.01 eV up to 4 either way, and scaled, until it fits the other best by least squares, leaving out the last 4 eV. The misfit is the root mean square of what is left, as a share of the curve's own, and the shift is given only where that is under 15%. Transitions are kept up to 20 eV above the lowest empty level, or until bands run out, so an edge with weak low states ends soon after its main peak. A charged cell's images would raise a tightly bound final state by their energy and lower a free one by as much, so they aren't corrected for. The error bar is the largest of the difference between two crystals' image energies, the fit's own uncertainty, taken as half the range of shifts whose misfit is within a tenth of the best, and the spectra's step of 0.05 eV. Nd's edge in TbNd2Zr3 wasn't calculated. Tb's edge in TbNd2Zr3 wasn't calculated. In F1-1 these sites' edges stand in for their element's other sites: Zr2 and Zr3 (of 3 sites). In F1-204 these sites' edges stand in for their element's other sites: Zr9 and Zr11 (of 24 sites). The transitions of Zr were kept only up to 20 eV above the lowest empty level. In other compounds a longer range often showed a further peak of a transition metal beyond such a curve's end, at times the highest, and could change its zero, misfit and shift. So those hold here only for the range that is drawn.

### Zr

The curves' zero, the half height of Zr's, lies at 219.69 eV on the scale with the file's constant. The cross-sections are in Mb per atom.

| Energy (eV) | TbNd2Zr3 (F1) | Zr |
| --- | --- | --- |
| -3.40 | 0.000133 | 0.000123 |
| -3.15 | 0.000155 | 0.000141 |
| -2.90 | 0.000181 | 0.000164 |
| -2.65 | 0.000214 | 0.000192 |
| -2.40 | 0.000256 | 0.000228 |
| -2.15 | 0.000314 | 0.000277 |
| -1.90 | 0.000395 | 0.000343 |
| -1.65 | 0.000517 | 0.00044 |
| -1.40 | 0.000722 | 0.00059 |
| -1.15 | 0.00112 | 0.000856 |
| -0.90 | 0.00197 | 0.0014 |
| -0.65 | 0.00368 | 0.00261 |
| -0.40 | 0.0064 | 0.0049 |
| -0.15 | 0.00958 | 0.00814 |
| +0.10 | 0.0122 | 0.0112 |
| +0.35 | 0.0137 | 0.0133 |
| +0.60 | 0.014 | 0.0143 |
| +0.85 | 0.0131 | 0.0143 |
| +1.10 | 0.0116 | 0.0131 |
| +1.35 | 0.00978 | 0.0109 |
| +1.60 | 0.00811 | 0.00813 |
| +1.85 | 0.00666 | 0.00575 |
| +2.10 | 0.00546 | 0.00413 |
| +2.35 | 0.00455 | 0.0032 |
| +2.60 | 0.00391 | 0.00268 |
| +2.85 | 0.00346 | 0.00241 |
| +3.10 | 0.00317 | 0.00232 |
| +3.35 | 0.00308 | 0.0024 |
| +3.60 | 0.0032 | 0.00264 |
| +3.85 | 0.00346 | 0.00299 |
| +4.10 | 0.00374 | 0.00337 |
| +4.35 | 0.00397 | 0.00369 |
| +4.60 | 0.00412 | 0.0039 |
| +4.85 | 0.00425 | 0.00402 |
| +5.10 | 0.00443 | 0.00415 |
| +5.35 | 0.00473 | 0.00441 |
| +5.60 | 0.00514 | 0.00487 |
| +5.85 | 0.00563 | 0.00557 |
| +6.10 | 0.00618 | 0.0064 |
| +6.35 | 0.00672 | 0.00715 |
| +6.60 | 0.00706 | 0.00775 |
| +6.85 | 0.00701 | 0.00814 |
| +7.10 | 0.00672 | 0.0081 |
| +7.35 | 0.00654 | 0.00746 |
| +7.60 | 0.00656 | 0.00658 |
| +7.85 | 0.00673 | 0.00585 |
| +8.10 | 0.00699 | 0.00538 |
| +8.35 | 0.00726 | 0.00521 |
| +8.60 | 0.00755 | 0.00551 |
| +8.85 | 0.00797 | 0.00638 |
| +9.10 | 0.00865 | 0.00781 |
| +9.35 | 0.00956 | 0.00954 |
| +9.60 | 0.0105 | 0.0111 |
| +9.85 | 0.0115 | 0.0123 |
| +10.10 | 0.0125 | 0.0135 |
| +10.35 | 0.0133 | 0.0147 |
| +10.60 | 0.0138 | 0.0156 |
| +10.85 | 0.0142 | 0.016 |
| +11.10 | 0.0145 | 0.016 |
| +11.35 | 0.0147 | 0.0159 |
| +11.60 | 0.015 | 0.0159 |
| +11.85 | 0.0154 | 0.0159 |
| +12.10 | 0.016 | 0.0159 |
| +12.35 | 0.0168 | 0.0162 |
| +12.60 | 0.0174 | 0.0167 |
| +12.85 | 0.0177 | 0.0176 |
| +13.10 | 0.0179 | 0.0185 |
| +13.35 | 0.0183 | 0.0191 |
| +13.60 | 0.0189 | 0.0191 |
| +13.85 | 0.0193 | 0.0189 |
| +14.10 | 0.0192 | 0.0186 |
| +14.35 | 0.0189 | 0.0185 |
| +14.60 | 0.0185 | 0.0187 |
| +14.85 | 0.0182 | 0.0191 |
| +15.10 | 0.0181 | 0.0192 |
| +15.35 | 0.0177 | 0.0183 |
| +15.60 | 0.0167 | 0.0164 |
| +15.85 | 0.0153 | 0.0143 |
| +16.10 | 0.014 | 0.0128 |
| +16.35 | 0.013 | 0.012 |
| +16.60 | 0.0122 | 0.0118 |
| +16.85 | 0.0117 | 0.0118 |
| +17.10 | 0.0112 | 0.0114 |
| +17.35 | 0.0108 | 0.0107 |
| +17.60 | 0.0104 | 0.00999 |
| +17.85 | 0.0101 | 0.00928 |
| +18.10 | 0.00988 | 0.00854 |
| +18.35 | 0.00968 | 0.00794 |
| +18.60 |  | 0.00763 |

| Element | Phase | Fitted shift (eV) | The fit's uncertainty (eV) | Difference of image energies (eV) |
| --- | --- | --- | --- | --- |
| Zr | TbNd2Zr3 (F1) | -0.08 | 0.10 | none |

| Element | Phase | Reference | Up to five most prominent maxima, in eV (height in Mb) | Misfit to the reference (%) | Shift that aligns them (eV) |
| --- | --- | --- | --- | --- | --- |
| Zr | TbNd2Zr3 (F1) | Zr | +0.6 (0.014), +13.9 (0.0194) | 8.2 | -0.08 ± 0.10 |
| Zr | Zr | Zr | +0.8 (0.0144), +6.9 (0.0082), +13.5 (0.0192), +15.0 (0.0193) | the reference |  |

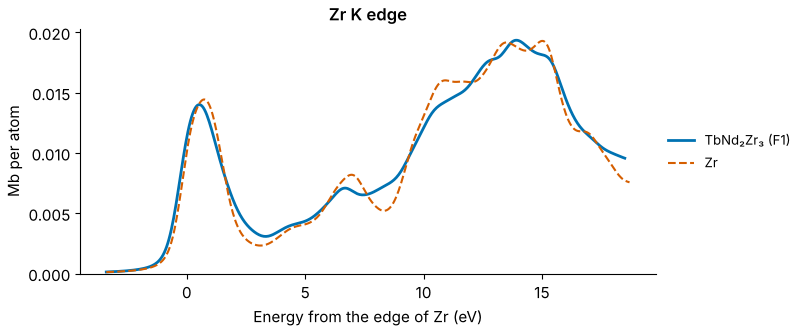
The K edges of a powder of TbNd2Zr3 (F1) and of its competing phases, with a whole core hole, in r²SCAN. Lines are broadened by a Gaussian of 0.7 eV and a Lorentzian of 0.4 eV. The hole's lifetime isn't included, and would blur a heavy element's edge much more.

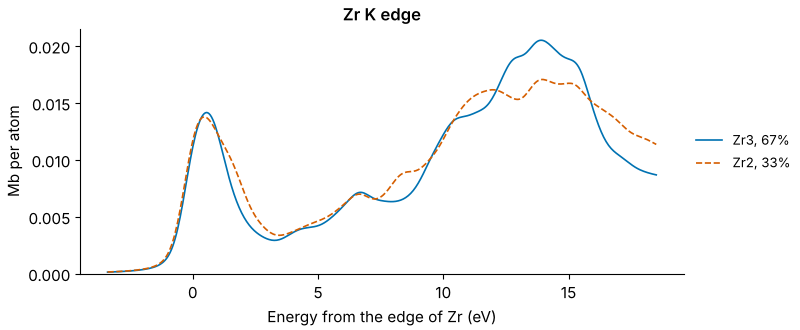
The K edges of single sites of TbNd2Zr3 (F1-1), each with the share of the element's atoms that it stands for.

## Wall times

Each is the whole time from the start to the converged result. Like runs can differ several times over from one machine to another.

```
VASP, r²SCAN, ground state, a hole in Zr2's 1s and its K edge, TbNd2Zr3 (F1-1), 96 atoms, 450 eV, 3×3×2 k-points, then 2100 bands on 4×4×2: 142.8 min on 60 virtual CPU cores (AMD EPYC)
VASP, r²SCAN, ground state, a hole in Zr3's 1s and its K edge, TbNd2Zr3 (F1-1), 96 atoms, 450 eV, 3×3×2 k-points, then 2100 bands on 4×4×2: 118.3 min on 60 virtual CPU cores (AMD EPYC)
VASP, r²SCAN, ground state, a hole in Zr9's 1s and its K edge, TbNd2Zr3 (F1-204), 96 atoms, 450 eV, 3×3×2 k-points, then 2100 bands on 4×4×2: 160.3 min on 60 virtual CPU cores (Intel(R) Xeon(R) Processor)
VASP, r²SCAN, ground state, a hole in Zr11's 1s and its K edge, TbNd2Zr3 (F1-204), 96 atoms, 450 eV, 3×3×2 k-points, then 2100 bands on 4×4×2: 132.6 min on 60 virtual CPU cores (Intel(R) Xeon(R) Processor)
VASP, r²SCAN, ground state, a hole in Zr1's 1s and its K edge, Zr, 32 atoms, 450 eV, 4×4×4 k-points, then 660 bands on 5×5×5: 9.7 min on 60 virtual CPU cores (AMD EPYC)
```
